# Bound pairs of defects: Zn5Fe5Co5Br24O3, polymorph F1

The nominal charges in Zn5Fe5Co5Br24O3 are Zn +2, Fe +2, Co +2, Br -1 and O -2.

Defects of opposite charge attract, and two antisites that undo each other can sit side by side. So the cheapest neutral exchanges or pairs of vacancies were put in one cell and relaxed, the first on its chosen site and the second on the nearest site of its kind. A vacancy near its own interstitial wasn't tried. Such a pair may heal, but where it doesn't it can be much cheaper than the two apart. Such a cell is neutral, but its dipole still meets its images. That is taken away as for two point charges, of the size that the two have when apart, in the static permittivity, and half of it joins the error bar, taken at their nominal charges if those are larger.

The supercell of 126 atoms, the settings of VASP's r²SCAN+rVV10+U, the formation energy and the crystal's chemical potentials are those of the native point defects. There the perfect cell's energy was −1615.5238 eV, and the band edges gave E_v = 1.425 eV and a gap of 1.78 eV.

## The Fe-on-Zn antisite with the Zn-on-Fe antisite

The two sites are 3.15 Å apart in the perfect crystal. VASP printed this energy after each step of the relaxation, in eV, and then these last iterations.

```
   1 F= -.16151057E+04 E0= -.16151057E+04  d E =-.428654E-25  mag=    15.0105
   1 F= -.16152629E+04 E0= -.16152629E+04  d E =-.161526E+04  mag=    15.0000
   2 F= -.16153021E+04 E0= -.16153021E+04  d E =-.161530E+04  mag=    15.0000
   3 F= -.16153288E+04 E0= -.16153288E+04  d E =-.161533E+04  mag=    15.0000
   4 F= -.16153348E+04 E0= -.16153348E+04  d E =-.161533E+04  mag=    15.0000
   5 F= -.16153411E+04 E0= -.16153411E+04  d E =-.161534E+04  mag=    15.0000
   6 F= -.16153442E+04 E0= -.16153442E+04  d E =-.161534E+04  mag=    15.0000
   7 F= -.16153461E+04 E0= -.16153461E+04  d E =-.161535E+04  mag=    15.0000
   8 F= -.16153472E+04 E0= -.16153472E+04  d E =-.161535E+04  mag=    15.0000
   1 F= -.16153482E+04 E0= -.16153482E+04  d E =-.932097E-15  mag=    15.0000

       N       E                     dE             d eps       ncg     rms          rms(c)
...
DAV:   4    -0.161534676438E+04    0.15033E-01   -0.61614E-02  2760   0.567E-01    0.254E-01
DAV:   5    -0.161534956291E+04   -0.27985E-02   -0.37539E-02  2640   0.369E-01    0.370E-01
DAV:   6    -0.161534941809E+04    0.14482E-03   -0.26157E-03  2385   0.168E-01    0.221E-01
DAV:   7    -0.161534897664E+04    0.44144E-03   -0.26979E-04  1230   0.150E-01    0.164E-01
DAV:   8    -0.161534841600E+04    0.56065E-03   -0.85636E-04  1650   0.222E-01    0.106E-01
DAV:   9    -0.161534818069E+04    0.23531E-03   -0.19868E-03  2385   0.224E-01
   1 F= -.16153482E+04 E0= -.16153482E+04  d E =-.932097E-15  mag=    15.0000

  free  energy   TOTEN  =     -1615.34818069 eV
  energy  without entropy=    -1615.34818069  energy(sigma->0) =    -1615.34818069
```

With the other k-point the same atoms gave this.

```
   1 F= -.16154791E+04 E0= -.16154791E+04  d E =-.429185E-14  mag=    15.0000
```

Among the native defects, the two relaxed states gave these values.

| State | E_defect − E_perfect (eV) | Far atoms' constant (V) | E_corr (eV) | E_f against the pure elements, at E_F = 0 (eV) |
|---|---|---|---|---|
| Fe-on-Zn antisite at 0 | −4.249 | 0.000 | 0.000 | −0.16 |
| Zn-on-Fe antisite at 0 | 4.304 | 0.000 | 0.000 | 0.22 |

The pair's cell lies −1615.3482 − (−1615.5238) = 0.176 eV from the perfect one, and its largest force ended at 0.031 eV/Å. The relaxation and the second sampling of k took 247 min of wall time on 60 CPU cores. Far apart the two are cheapest at charges 0 and 0, where they cost (−4.249) + (0.000) + (4.304) + (0.000) = 0.054 eV, counting each one's difference and its correction. Their binding energy is 0.054 − (0.176) = −0.12 ± 0.10 eV, where a positive value means that they attract. The error bar covers the k-points, the corrections and the three relaxations, and leaves out strain between images and the functional. An exchange adds and removes nothing, so the pair costs 0.18 eV under any conditions.

## The Co-on-Zn antisite with the Zn-on-Co antisite

The two sites are 6.83 Å apart in the perfect crystal. VASP printed this energy after each step of the relaxation, in eV, and then these last iterations.

```
   1 F= -.16152786E+04 E0= -.16152786E+04  d E =-.491906E-29  mag=    14.9933
   1 F= -.16153996E+04 E0= -.16153996E+04  d E =-.161540E+04  mag=    15.0000
   2 F= -.16153880E+04 E0= -.16153880E+04  d E =-.161539E+04  mag=    15.0000
   3 F= -.16154045E+04 E0= -.16154045E+04  d E =-.161540E+04  mag=    15.0000
   4 F= -.16154152E+04 E0= -.16154152E+04  d E =-.161542E+04  mag=    15.0000
   5 F= -.16154186E+04 E0= -.16154186E+04  d E =-.161542E+04  mag=    15.0000
   6 F= -.16154226E+04 E0= -.16154226E+04  d E =-.161542E+04  mag=    15.0000
   7 F= -.16154242E+04 E0= -.16154242E+04  d E =-.161542E+04  mag=    15.0000
   8 F= -.16154264E+04 E0= -.16154264E+04  d E =-.161543E+04  mag=    15.0000
   1 F= -.16154281E+04 E0= -.16154281E+04  d E =-.290128E-19  mag=    15.0000

       N       E                     dE             d eps       ncg     rms          rms(c)
DAV:   1    -0.161544865952E+04   -0.16154E+04   -0.84019E-01  2175   0.155E+00    0.182E+00
DAV:   2    -0.161544391720E+04    0.47423E-02   -0.78398E-02  2295   0.652E-01    0.921E-01
DAV:   3    -0.161543212669E+04    0.11791E-01   -0.16155E-02  2355   0.282E-01    0.487E-01
DAV:   4    -0.161542735586E+04    0.47708E-02   -0.26128E-02  2280   0.267E-01    0.174E-01
DAV:   5    -0.161542806595E+04   -0.71009E-03   -0.94186E-03  2700   0.173E-01    0.251E-01
DAV:   6    -0.161542806346E+04    0.24837E-05   -0.33105E-04  1260   0.641E-02
   1 F= -.16154281E+04 E0= -.16154281E+04  d E =-.290128E-19  mag=    15.0000

  free  energy   TOTEN  =     -1615.42806346 eV
  energy  without entropy=    -1615.42806346  energy(sigma->0) =    -1615.42806346
```

With the other k-point the same atoms gave this.

```
   1 F= -.16155352E+04 E0= -.16155352E+04  d E =-.203383E-12  mag=    15.0000
```

Among the native defects, the two relaxed states gave these values.

| State | E_defect − E_perfect (eV) | Far atoms' constant (V) | E_corr (eV) | E_f against the pure elements, at E_F = 0 (eV) |
|---|---|---|---|---|
| Co-on-Zn antisite at 0 | −2.715 | 0.000 | 0.000 | −0.09 |
| Zn-on-Co antisite at 0 | 2.772 | 0.000 | 0.000 | 0.14 |

The pair's cell lies −1615.4281 − (−1615.5238) = 0.096 eV from the perfect one, and its largest force ended at 0.020 eV/Å. The relaxation and the second sampling of k took 246 min of wall time on 60 CPU cores. Far apart the two are cheapest at charges 0 and 0, where they cost (−2.715) + (0.000) + (2.772) + (0.000) = 0.057 eV, counting each one's difference and its correction. Their binding energy is 0.057 − (0.096) = −0.04 ± 0.15 eV, where a positive value means that they attract. The error bar covers the k-points, the corrections and the three relaxations, and leaves out strain between images and the functional. An exchange adds and removes nothing, so the pair costs 0.10 eV under any conditions.

## The Co-on-Fe antisite with the Fe-on-Co antisite

The two sites are 7.06 Å apart in the perfect crystal. VASP printed this energy after each step of the relaxation, in eV, and then these last iterations.

```
   1 F= -.16150502E+04 E0= -.16150502E+04  d E =-.272756E-14  mag=    14.9817
   1 F= -.16152069E+04 E0= -.16152069E+04  d E =-.161521E+04  mag=    15.0000
   2 F= -.16152229E+04 E0= -.16152229E+04  d E =-.161522E+04  mag=    14.9998
   3 F= -.16152623E+04 E0= -.16152623E+04  d E =-.161526E+04  mag=    15.0000
   4 F= -.16152736E+04 E0= -.16152736E+04  d E =-.161527E+04  mag=    15.0000
   5 F= -.16152885E+04 E0= -.16152885E+04  d E =-.161529E+04  mag=    14.9999
   6 F= -.16152974E+04 E0= -.16152974E+04  d E =-.161530E+04  mag=    15.0000
   7 F= -.16152974E+04 E0= -.16152974E+04  d E =-.161530E+04  mag=    15.0001
   8 F= -.16152986E+04 E0= -.16152986E+04  d E =-.161530E+04  mag=    15.0000
   1 F= -.16153007E+04 E0= -.16153007E+04  d E =-.324505E-26  mag=    15.0000

       N       E                     dE             d eps       ncg     rms          rms(c)
DAV:   1    -0.161532923685E+04   -0.16153E+04   -0.14829E+00  2460   0.243E+00    0.223E+00
DAV:   2    -0.161532630776E+04    0.29291E-02   -0.16933E-01  2205   0.984E-01    0.118E+00
DAV:   3    -0.161530830132E+04    0.18006E-01   -0.24701E-02  2430   0.385E-01    0.669E-01
DAV:   4    -0.161529943974E+04    0.88616E-02   -0.37114E-02  2460   0.386E-01    0.250E-01
DAV:   5    -0.161530058148E+04   -0.11417E-02   -0.21254E-02  2805   0.272E-01    0.285E-01
DAV:   6    -0.161530065468E+04   -0.73202E-04   -0.17581E-03  2160   0.103E-01
   1 F= -.16153007E+04 E0= -.16153007E+04  d E =-.324505E-26  mag=    15.0000

  free  energy   TOTEN  =     -1615.30065468 eV
  energy  without entropy=    -1615.30065468  energy(sigma->0) =    -1615.30065468
```

With the other k-point the same atoms gave this.

```
   1 F= -.16153531E+04 E0= -.16153531E+04  d E =-.735473E-13  mag=    15.0000
```

Among the native defects, the two relaxed states gave these values.

| State | E_defect − E_perfect (eV) | Far atoms' constant (V) | E_corr (eV) | E_f against the pure elements, at E_F = 0 (eV) |
|---|---|---|---|---|
| Co-on-Fe antisite at 0 | 1.606 | 0.000 | 0.000 | 0.15 |
| Fe-on-Co antisite at 0 | −1.432 | 0.000 | 0.000 | 0.02 |

The pair's cell lies −1615.3006 − (−1615.5238) = 0.223 eV from the perfect one, and its largest force ended at 0.019 eV/Å. The relaxation and the second sampling of k took 84 min of wall time on 60 CPU cores. Far apart the two are cheapest at charges 0 and 0, where they cost (1.606) + (0.000) + (−1.432) + (0.000) = 0.175 eV, counting each one's difference and its correction. Their binding energy is 0.175 − (0.223) = −0.05 ± 0.05 eV, where a positive value means that they attract. The error bar covers the k-points, the corrections and the three relaxations, and leaves out strain between images and the functional. An exchange adds and removes nothing, so the pair costs 0.22 eV under any conditions.

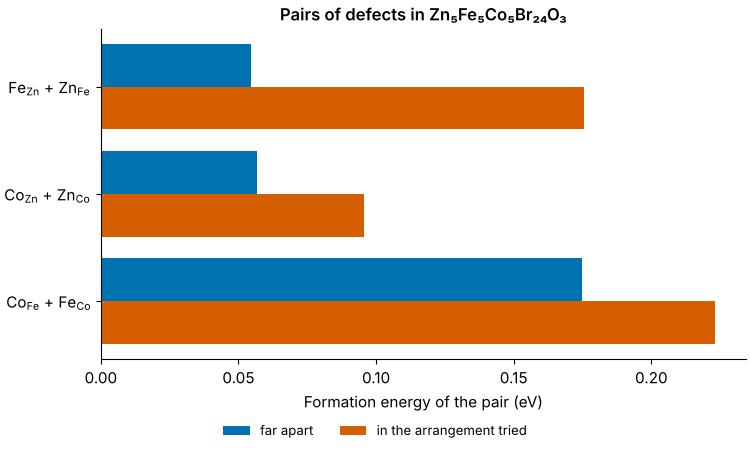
Each neutral pair's formation energy with its two defects far apart, and with the second on the nearest site of its kind to the first one's chosen site, which needn't be the closest pair in the crystal. The difference is their binding energy. A subscript is the site.

One arrangement of each pair was tried: the first defect on its chosen site, and the second on the nearest to that, which needn't be its own best. Another may bind more strongly.
